# Inelastic neutron scattering: Sr6Ti3Ge2RuO18, polymorph F1

The nominal charges in Sr6Ti3Ge2RuO18 are Sr +2, Ti +4, Ge +4, Ru +4 and O -2.

The phonons here are calculated in the learned interatomic potential that was used for the structure search.

A neutron that creates a phonon loses that phonon's energy, so the scattering at each momentum transfer Q maps the spectrum. For one mode of angular frequency ω and eigenvector e, the strength is |Σ b·exp(−Q·U·Q/2)·(Q·e)/√m|²·(n + 1)·ħ/(2ω). Σ runs over the primitive cell's N atoms, b is the natural element's coherent scattering length in pymatgen's table, U the atom's mean square displacement, m its mass and n the mode's occupation. The dynamical matrix is taken at Q with the atoms' positions in its phases, so e already holds the phase factor through which the atoms interfere. S(Q, E) is the sum of the strengths in an energy bin, averaged over the directions of Q, and divided by N and by the bin's width. Modes under 0.1 THz are left out.

Polymorph F1 is an ensemble of orderings. This covers ordering F1-2 (Cc, 60 atoms), ordering F1-1 (P1, 60 atoms) and ordering F1-3 (P-1, 60 atoms), which stand for 48%, 45% and 7% of its weight at 300 K, each for itself and for any uncalculated orderings that are assigned to it.

## Ordering F1-2

The phonons are the learned potential's, from a supercell of 3480 atoms. In each of 40 shells of Q, 0.25 1/Å thick, 100 vectors were drawn at random. The table gives S(Q, E) in thousandths of fm² per meV and atom, averaged over ranges of Q in 1/Å. Empty rows are skipped. Below the optical modes the scattering comes from few of the vectors, and is the least sure. Warming fills the low modes, but its thermal factor also weakens every one-phonon line, so the warm spectrum can lie under the cold one at high energies.

| Energy (meV) | 20 K, Q 0 to 2 | 20 K, Q 2 to 4 | 20 K, Q 4 to 6 | 20 K, Q 6 to 8 | 20 K, Q 8 to 10 | 300 K, Q 2 to 10 |
| --- | --- | --- | --- | --- | --- | --- |
| 0.0 to 2.6 | 0.0 | 0.3 | 0.4 | 0.0 | 2.5 | 7.1 |
| 2.6 to 5.3 | 0.1 | 0.1 | 5.9 | 1.6 | 2.2 | 14.0 |
| 5.3 to 7.9 | 0.1 | 2.5 | 10.1 | 13.5 | 15.7 | 37.6 |
| 7.9 to 10.5 | 0.2 | 7.6 | 20.8 | 31.3 | 38.8 | 65.0 |
| 10.5 to 13.2 | 0.5 | 14.2 | 42.1 | 55.7 | 105.8 | 117.5 |
| 13.2 to 15.8 | 3.5 | 33.0 | 92.1 | 167.1 | 250.7 | 252.4 |
| 15.8 to 18.5 | 2.6 | 24.5 | 62.3 | 122.5 | 177.0 | 160.0 |
| 18.5 to 21.1 | 1.1 | 13.7 | 33.0 | 65.8 | 98.7 | 79.3 |
| 21.1 to 23.7 | 2.1 | 20.9 | 56.4 | 110.5 | 153.6 | 120.8 |
| 23.7 to 26.4 | 1.5 | 18.8 | 54.0 | 87.1 | 131.5 | 97.2 |
| 26.4 to 29.0 | 1.0 | 11.1 | 30.4 | 57.8 | 82.7 | 57.0 |
| 29.0 to 31.6 | 0.9 | 10.9 | 25.3 | 42.6 | 67.0 | 43.3 |
| 31.6 to 34.3 | 1.2 | 15.2 | 39.4 | 64.2 | 102.5 | 62.4 |
| 34.3 to 36.9 | 1.2 | 13.6 | 37.2 | 65.1 | 88.0 | 55.7 |
| 36.9 to 39.5 | 1.0 | 11.9 | 29.0 | 55.0 | 85.7 | 47.7 |
| 39.5 to 42.2 | 1.6 | 12.5 | 31.3 | 56.3 | 79.3 | 45.8 |
| 42.2 to 44.8 | 1.7 | 11.2 | 30.3 | 51.4 | 76.0 | 42.1 |
| 44.8 to 47.5 | 1.4 | 8.6 | 24.4 | 40.2 | 67.6 | 34.4 |
| 47.5 to 50.1 | 1.1 | 6.3 | 15.9 | 28.3 | 46.1 | 23.1 |
| 50.1 to 52.7 | 1.3 | 6.0 | 18.2 | 32.1 | 50.1 | 24.8 |
| 52.7 to 55.4 | 1.3 | 5.8 | 13.3 | 25.2 | 41.0 | 19.5 |
| 55.4 to 58.0 | 0.8 | 2.9 | 7.3 | 12.6 | 23.2 | 10.4 |
| 58.0 to 60.6 | 1.4 | 7.0 | 16.5 | 31.2 | 44.7 | 22.8 |
| 60.6 to 63.3 | 1.7 | 10.3 | 24.0 | 48.0 | 66.0 | 34.2 |
| 63.3 to 65.9 | 0.5 | 3.2 | 7.3 | 15.3 | 20.0 | 10.6 |
| 65.9 to 68.6 | 0.2 | 2.0 | 5.3 | 8.4 | 12.5 | 6.5 |
| 68.6 to 71.2 | 0.0 | 0.4 | 1.0 | 1.8 | 2.4 | 1.3 |
| 71.2 to 73.8 | 0.4 | 1.9 | 4.0 | 7.9 | 10.7 | 5.6 |
| 73.8 to 76.5 | 1.6 | 8.8 | 22.1 | 42.9 | 67.0 | 32.0 |
| 76.5 to 79.1 | 0.6 | 4.3 | 11.2 | 20.7 | 29.6 | 14.9 |
| 79.1 to 81.7 | 0.0 | 0.4 | 0.9 | 1.6 | 3.2 | 1.3 |
| 81.7 to 84.4 | 0.1 | 1.6 | 4.0 | 7.1 | 9.8 | 5.0 |
| 84.4 to 87.0 | 0.0 | 0.3 | 0.8 | 1.6 | 2.3 | 1.1 |
| 87.0 to 89.6 | 0.1 | 0.4 | 1.0 | 2.3 | 2.7 | 1.4 |
| 89.6 to 92.3 | 0.1 | 0.5 | 1.5 | 2.0 | 3.1 | 1.6 |
| 92.3 to 94.9 | 0.2 | 0.7 | 1.8 | 3.2 | 4.5 | 2.3 |
| 94.9 to 97.6 | 0.0 | 0.0 | 0.0 | 0.1 | 0.2 | 0.1 |
| 97.6 to 100.2 | 0.5 | 1.9 | 4.8 | 9.0 | 13.4 | 6.5 |
| 100.2 to 102.8 | 0.8 | 2.6 | 6.7 | 13.0 | 19.0 | 9.2 |
| 102.8 to 105.5 | 1.1 | 3.0 | 7.8 | 14.5 | 24.2 | 10.9 |
| 105.5 to 108.1 | 0.1 | 0.3 | 0.5 | 1.4 | 3.0 | 1.1 |

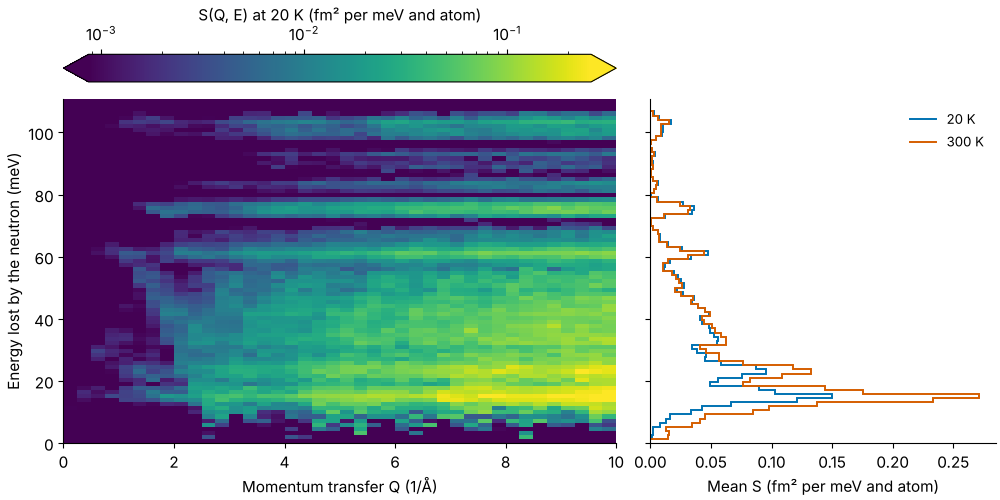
The coherent one-phonon scattering by a powder of ordering F1-2 at 20 K (left, on a logarithmic scale), and its mean over Q from 2 to 10 1/Å at two temperatures (right). The speckle comes from sampling 100 vectors in each shell of Q.

These are the peaks of the mean spectrum at 20 K. A peak is a bin, 1.32 meV wide, that stands over three combined standard errors above the dip between it and any higher one. The search starts after the first bin that lies wholly above 0.1 THz, and at most the ten highest are listed.

| Energy (meV) | THz | S (fm² per meV and atom) | Standard error of S over ten batches of directions |
| --- | --- | --- | --- |
| 15.2 | 3.67 | 0.1501 | ±0.0031 |
| 23.1 | 5.58 | 0.0955 | ±0.0029 |
| 33.6 | 8.13 | 0.0556 | ±0.0013 |
| 41.5 | 10.04 | 0.0485 | ±0.0015 |
| 50.8 | 12.27 | 0.0277 | ±0.0012 |
| 61.3 | 14.82 | 0.0478 | ±0.0009 |
| 75.8 | 18.33 | 0.0363 | ±0.0008 |
| 83.7 | 20.24 | 0.0063 | ±0.0002 |
| 92.9 | 22.47 | 0.0038 | ±0.0001 |
| 103.5 | 25.02 | 0.0172 | ±0.0007 |

## Ordering F1-1

The phonons are the learned potential's, from a supercell of 3480 atoms. In each of 40 shells of Q, 0.25 1/Å thick, 100 vectors were drawn at random. The table gives S(Q, E) in thousandths of fm² per meV and atom, averaged over ranges of Q in 1/Å. Empty rows are skipped. Below the optical modes the scattering comes from few of the vectors, and is the least sure. Warming fills the low modes, but its thermal factor also weakens every one-phonon line, so the warm spectrum can lie under the cold one at high energies.

| Energy (meV) | 20 K, Q 0 to 2 | 20 K, Q 2 to 4 | 20 K, Q 4 to 6 | 20 K, Q 6 to 8 | 20 K, Q 8 to 10 | 300 K, Q 2 to 10 |
| --- | --- | --- | --- | --- | --- | --- |
| 0.0 to 2.6 | 0.1 | 0.6 | 0.6 | 0.4 | 1.9 | 6.7 |
| 2.6 to 5.3 | 0.0 | 0.8 | 6.0 | 1.6 | 1.2 | 13.1 |
| 5.3 to 7.9 | 0.1 | 3.9 | 18.9 | 10.0 | 20.8 | 47.9 |
| 7.9 to 10.5 | 0.1 | 6.0 | 19.2 | 27.2 | 44.2 | 63.7 |
| 10.5 to 13.1 | 0.5 | 12.2 | 40.7 | 52.5 | 84.3 | 103.3 |
| 13.1 to 15.8 | 3.3 | 33.6 | 92.6 | 158.0 | 269.1 | 255.9 |
| 15.8 to 18.4 | 2.6 | 23.5 | 62.2 | 115.5 | 177.2 | 157.2 |
| 18.4 to 21.0 | 1.2 | 14.6 | 36.4 | 63.0 | 92.7 | 78.9 |
| 21.0 to 23.6 | 2.1 | 21.3 | 55.2 | 101.2 | 144.2 | 114.5 |
| 23.6 to 26.3 | 1.8 | 19.2 | 56.0 | 100.0 | 132.9 | 103.1 |
| 26.3 to 28.9 | 1.0 | 10.7 | 30.0 | 48.5 | 77.0 | 52.2 |
| 28.9 to 31.5 | 0.8 | 9.3 | 22.2 | 46.2 | 61.5 | 41.5 |
| 31.5 to 34.2 | 1.0 | 15.1 | 40.4 | 74.5 | 104.4 | 66.2 |
| 34.2 to 36.8 | 1.1 | 14.9 | 36.4 | 65.6 | 101.6 | 59.4 |
| 36.8 to 39.4 | 1.0 | 12.9 | 30.3 | 59.9 | 83.0 | 48.9 |
| 39.4 to 42.0 | 1.5 | 13.6 | 33.3 | 58.0 | 88.6 | 49.3 |
| 42.0 to 44.7 | 1.7 | 11.5 | 30.8 | 49.7 | 77.8 | 42.4 |
| 44.7 to 47.3 | 1.4 | 8.7 | 22.7 | 41.3 | 60.5 | 32.7 |
| 47.3 to 49.9 | 1.2 | 6.2 | 14.7 | 30.0 | 45.5 | 23.1 |
| 49.9 to 52.5 | 1.4 | 5.8 | 17.2 | 29.4 | 51.9 | 24.2 |
| 52.5 to 55.2 | 1.2 | 5.2 | 14.2 | 24.6 | 41.5 | 19.7 |
| 55.2 to 57.8 | 0.9 | 3.4 | 8.3 | 15.1 | 26.0 | 11.9 |
| 57.8 to 60.4 | 1.3 | 6.3 | 14.6 | 31.0 | 40.7 | 21.1 |
| 60.4 to 63.0 | 1.5 | 9.4 | 22.8 | 41.4 | 61.1 | 31.2 |
| 63.0 to 65.7 | 0.6 | 4.5 | 10.7 | 19.5 | 28.0 | 14.4 |
| 65.7 to 68.3 | 0.2 | 2.2 | 5.4 | 10.8 | 16.8 | 8.2 |
| 68.3 to 70.9 | 0.0 | 0.4 | 1.2 | 1.6 | 2.7 | 1.4 |
| 70.9 to 73.6 | 0.3 | 1.5 | 4.6 | 6.8 | 12.1 | 5.7 |
| 73.6 to 76.2 | 1.5 | 9.1 | 23.0 | 41.9 | 62.7 | 31.2 |
| 76.2 to 78.8 | 0.8 | 4.6 | 12.7 | 23.0 | 31.0 | 16.2 |
| 78.8 to 81.4 | 0.1 | 0.8 | 2.1 | 3.8 | 5.5 | 2.8 |
| 81.4 to 84.1 | 0.1 | 1.3 | 3.5 | 5.9 | 8.6 | 4.3 |
| 84.1 to 86.7 | 0.0 | 0.2 | 0.7 | 1.7 | 1.8 | 1.0 |
| 86.7 to 89.3 | 0.1 | 0.5 | 1.5 | 2.5 | 3.5 | 1.8 |
| 89.3 to 91.9 | 0.2 | 0.8 | 1.9 | 3.4 | 5.4 | 2.6 |
| 91.9 to 94.6 | 0.0 | 0.1 | 0.3 | 0.9 | 1.1 | 0.5 |
| 97.2 to 99.8 | 0.3 | 1.1 | 2.9 | 6.0 | 8.8 | 4.2 |
| 99.8 to 102.5 | 0.8 | 3.0 | 7.3 | 14.9 | 22.0 | 10.5 |
| 102.5 to 105.1 | 1.2 | 3.1 | 7.5 | 16.8 | 26.1 | 11.8 |
| 105.1 to 107.7 | 0.1 | 0.3 | 0.8 | 1.2 | 3.0 | 1.2 |

These are the peaks of the mean spectrum at 20 K. A peak is a bin, 1.31 meV wide, that stands over three combined standard errors above the dip between it and any higher one. The search starts after the first bin that lies wholly above 0.1 THz, and at most the ten highest are listed.

| Energy (meV) | THz | S (fm² per meV and atom) | Standard error of S over ten batches of directions |
| --- | --- | --- | --- |
| 15.1 | 3.65 | 0.1611 | ±0.0037 |
| 24.3 | 5.88 | 0.0899 | ±0.0025 |
| 33.5 | 8.10 | 0.0596 | ±0.0020 |
| 41.4 | 10.00 | 0.0512 | ±0.0013 |
| 50.6 | 12.23 | 0.0274 | ±0.0010 |
| 61.1 | 14.77 | 0.0383 | ±0.0010 |
| 75.5 | 18.26 | 0.0388 | ±0.0006 |
| 80.8 | 19.53 | 0.0049 | ±0.0002 |
| 83.4 | 20.17 | 0.0070 | ±0.0002 |
| 103.1 | 24.93 | 0.0160 | ±0.0005 |

## Ordering F1-3

The phonons are the learned potential's, from a supercell of 3240 atoms. In each of 40 shells of Q, 0.25 1/Å thick, 100 vectors were drawn at random. The table gives S(Q, E) in thousandths of fm² per meV and atom, averaged over ranges of Q in 1/Å. Empty rows are skipped. Below the optical modes the scattering comes from few of the vectors, and is the least sure. Warming fills the low modes, but its thermal factor also weakens every one-phonon line, so the warm spectrum can lie under the cold one at high energies.

| Energy (meV) | 20 K, Q 0 to 2 | 20 K, Q 2 to 4 | 20 K, Q 4 to 6 | 20 K, Q 6 to 8 | 20 K, Q 8 to 10 | 300 K, Q 2 to 10 |
| --- | --- | --- | --- | --- | --- | --- |
| 0.0 to 2.6 | 0.0 | 0.0 | 0.0 | 0.0 | 1.4 | 2.9 |
| 2.6 to 5.2 | 0.0 | 1.4 | 0.5 | 7.5 | 4.0 | 17.6 |
| 5.2 to 7.7 | 0.1 | 3.2 | 4.8 | 18.9 | 17.2 | 38.8 |
| 7.7 to 10.3 | 0.2 | 8.7 | 18.3 | 39.2 | 62.0 | 85.8 |
| 10.3 to 12.9 | 0.4 | 13.7 | 38.1 | 73.3 | 97.9 | 122.8 |
| 12.9 to 15.5 | 3.4 | 33.4 | 95.0 | 154.9 | 246.0 | 248.8 |
| 15.5 to 18.1 | 2.6 | 24.8 | 66.8 | 129.4 | 175.9 | 167.7 |
| 18.1 to 20.7 | 1.2 | 13.0 | 34.8 | 69.9 | 96.5 | 82.5 |
| 20.7 to 23.2 | 1.7 | 22.4 | 53.9 | 106.1 | 146.7 | 117.9 |
| 23.2 to 25.8 | 1.8 | 23.6 | 56.6 | 108.8 | 153.9 | 115.7 |
| 25.8 to 28.4 | 1.0 | 11.2 | 30.7 | 62.7 | 69.5 | 55.3 |
| 28.4 to 31.0 | 1.1 | 10.5 | 25.5 | 50.1 | 67.6 | 46.2 |
| 31.0 to 33.6 | 1.0 | 13.7 | 37.1 | 65.2 | 102.6 | 61.9 |
| 33.6 to 36.2 | 1.2 | 15.3 | 36.8 | 62.2 | 100.7 | 58.9 |
| 36.2 to 38.7 | 1.1 | 14.1 | 32.9 | 54.5 | 92.1 | 51.2 |
| 38.7 to 41.3 | 1.3 | 11.5 | 26.4 | 48.5 | 74.5 | 41.2 |
| 41.3 to 43.9 | 2.1 | 12.6 | 32.5 | 57.4 | 88.2 | 47.6 |
| 43.9 to 46.5 | 1.6 | 8.6 | 23.4 | 39.2 | 67.4 | 34.1 |
| 46.5 to 49.1 | 1.3 | 7.6 | 18.4 | 33.6 | 52.6 | 27.2 |
| 49.1 to 51.7 | 1.2 | 6.1 | 17.2 | 27.2 | 47.6 | 22.9 |
| 51.7 to 54.2 | 1.3 | 5.4 | 19.2 | 27.7 | 43.4 | 22.2 |
| 54.2 to 56.8 | 0.9 | 3.4 | 10.7 | 19.8 | 24.8 | 13.5 |
| 56.8 to 59.4 | 1.0 | 3.8 | 9.8 | 19.1 | 28.5 | 13.8 |
| 59.4 to 62.0 | 1.8 | 11.4 | 27.1 | 52.9 | 71.5 | 37.8 |
| 62.0 to 64.6 | 0.9 | 5.4 | 12.3 | 24.6 | 34.8 | 17.6 |
| 64.6 to 67.1 | 0.3 | 2.2 | 5.8 | 10.3 | 16.4 | 8.0 |
| 67.1 to 69.7 | 0.1 | 1.1 | 3.0 | 5.6 | 8.0 | 4.1 |
| 69.7 to 72.3 | 0.0 | 0.1 | 0.4 | 0.6 | 0.6 | 0.4 |
| 72.3 to 74.9 | 1.1 | 4.5 | 13.4 | 23.6 | 39.4 | 18.4 |
| 74.9 to 77.5 | 1.3 | 8.2 | 20.5 | 37.8 | 59.1 | 28.6 |
| 77.5 to 80.1 | 0.2 | 1.6 | 3.8 | 7.2 | 11.2 | 5.4 |
| 80.1 to 82.6 | 0.1 | 1.1 | 2.8 | 4.9 | 7.6 | 3.7 |
| 82.6 to 85.2 | 0.1 | 0.9 | 2.6 | 4.5 | 7.0 | 3.4 |
| 85.2 to 87.8 | 0.0 | 0.4 | 0.7 | 1.5 | 1.7 | 1.0 |
| 87.8 to 90.4 | 0.1 | 0.4 | 1.0 | 2.1 | 2.9 | 1.4 |
| 90.4 to 93.0 | 0.1 | 0.6 | 1.4 | 2.7 | 4.8 | 2.1 |
| 93.0 to 95.6 | 0.1 | 0.5 | 1.4 | 2.1 | 3.8 | 1.7 |
| 95.6 to 98.1 | 0.1 | 0.2 | 0.6 | 1.1 | 1.7 | 0.8 |
| 98.1 to 100.7 | 0.7 | 2.4 | 6.4 | 12.3 | 17.6 | 8.6 |
| 100.7 to 103.3 | 0.9 | 2.6 | 7.3 | 12.5 | 20.4 | 9.5 |
| 103.3 to 105.9 | 0.7 | 2.2 | 6.1 | 10.1 | 16.9 | 7.8 |
| 105.9 to 108.5 | 0.1 | 0.2 | 1.2 | 1.9 | 2.1 | 1.2 |

These are the peaks of the mean spectrum at 20 K. A peak is a bin, 1.29 meV wide, that stands over three combined standard errors above the dip between it and any higher one. The search starts after the first bin that lies wholly above 0.1 THz, and at most the ten highest are listed.

| Energy (meV) | THz | S (fm² per meV and atom) | Standard error of S over ten batches of directions |
| --- | --- | --- | --- |
| 14.9 | 3.59 | 0.1556 | ±0.0030 |
| 23.9 | 5.78 | 0.0976 | ±0.0025 |
| 32.9 | 7.96 | 0.0573 | ±0.0019 |
| 42.0 | 10.15 | 0.0514 | ±0.0019 |
| 51.0 | 12.33 | 0.0272 | ±0.0012 |
| 61.3 | 14.83 | 0.0456 | ±0.0007 |
| 75.5 | 18.27 | 0.0396 | ±0.0011 |
| 82.0 | 19.83 | 0.0067 | ±0.0002 |
| 100.1 | 24.20 | 0.0104 | ±0.0003 |
| 102.7 | 24.82 | 0.0147 | ±0.0008 |

## Limits

The bars cover the sampling alone. Incoherent scattering, absorption, scattering by several phonons and the modes' widths are left out, as is which Q and E an instrument can reach. No separate long-range electric term is added to the phonons, so the splitting of longitudinal from transverse optical modes is missing at Γ and rough near it. The potential has no spins, and magnetic scattering is left out.
